# Adsorption of small molecules: CuBPbBr7, polymorph S4

The nominal charges in CuBPbBr7 are Cu +2, B +3, Pb +2 and Br -1.

## Set-up

The slabs are cut from polymorph S4, as DFT relaxed it. Its indices are those of the surface energies.

The adsorption energy is E = E_both − E_slab − E_molecule, which is negative where the molecule binds. It bears on how the crystal takes to air, and on its use as a sensor or a catalyst.

The face is (001), on its best cut. It is the upper side of the (001) slab, whose other side differs and isn't searched. It is in a slab of 120 atoms whose surface cell is 8.55 by 18.61 Å at 92.2°, with one molecule in it. The sites are searched in PET-MAD, an open machine-learned potential trained on r²SCAN, with the D3 dispersion correction added. In each try the molecule is turned at random, lowered at a random place until it touches, and relaxed together with 24 of the slab's atoms. Those over 4 Å under the top are held. So are the magnetic atoms and their nearest neighbours, out to 1.15 times each one's shortest distance, where PET-OMat had relaxed them, since PET-MAD has no spin. Any binding to them is therefore unsure, in either direction. Water is also started split, as OH and H. A molecule counts as split if its own bonds have changed. After each try the molecule is taken away and the face relaxed again. If that lies over 0.05 eV under the clean face, the molecule has also set off a change of the face, and E_slab is the changed face's energy. A try doesn't count if it gains over 6 eV, if it only swaps an H with the slab, or if the molecule or a piece of it ends over 4.5 Å from the slab.

## The search

PET-MAD returned −421.2564 eV for the clean slab, and the following for the molecules alone.

| Molecule | Energy (eV) | Bonds (Å) |
| --- | --- | --- |
| H₂O | −15.3019 | O–H 0.96, O–H 0.96 |
| CO₂ | −24.7570 | C–O 1.16, C–O 1.16 |
| CO | −16.0395 | O–C 1.13 |
| NH₃ | −20.7768 | N–H 1.01, N–H 1.01, N–H 1.01 |

### H₂O

The contacts are the shortest distance from each of the molecule's elements to the slab, and name the molecule's atom first. The height is its mean above the face's outermost atom.

| Started | Ended | Energy (eV) | E_slab (eV) | Adsorption energy (eV) | Its bonds (Å) | Closest contacts (Å) | Height (Å) | Face's largest move (Å) | Counts |
| --- | --- | --- | --- | --- | --- | --- | --- | --- | --- |
| split | split | −437.4806 | −421.2564 | −0.922 | O–H 0.97 | O–B 1.33, H–Br 1.43 | −2.38 | 2.65 | yes |
| split | split | −437.4675 | −421.2564 | −0.909 | O–H 0.96 | O–B 1.33, H–Br 1.43 | −0.19 | 2.13 | yes |
| split | split | −437.4642 | −421.2564 | −0.906 | O–H 0.97 | O–B 1.33, H–Br 1.42 | −2.02 | 2.46 | yes |
| split | split | −437.4032 | −421.2564 | −0.845 | O–H 0.97 | O–B 1.34, H–Br 1.42 | −1.48 | 2.75 | yes |
| whole | whole | −436.7685 | −421.2564 | −0.210 | O–H 0.96, O–H 0.96 | H–Br 3.06, O–Br 3.19 | 1.75 | 0.35 | yes |
| whole | whole | −436.7552 | −421.2564 | −0.197 | O–H 0.96, O–H 0.96 | H–Br 2.62, O–Br 3.21 | 2.04 | 0.36 | yes |
| whole | whole | −436.7552 | −421.2564 | −0.197 | O–H 0.96, O–H 0.96 | H–Br 2.96, O–Br 3.14 | 1.81 | 0.31 | yes |
| whole | whole | −436.7538 | −421.2564 | −0.196 | O–H 0.96, O–H 0.96 | H–Br 2.92, O–Br 3.21 | 1.93 | 0.45 | yes |
| whole | whole | −436.7505 | −421.2564 | −0.192 | O–H 0.96, O–H 0.96 | H–Br 2.57, O–Br 3.27 | 1.79 | 0.35 | yes |
| whole | whole | −436.7493 | −421.2564 | −0.191 | O–H 0.96, O–H 0.96 | H–Br 2.93, O–Br 3.14 | 1.90 | 0.43 | yes |
| split | whole | −436.7480 | −421.2564 | −0.190 | O–H 0.96, O–H 0.96 | H–Br 2.79, O–Br 3.22 | 1.96 | 0.43 | yes |
| whole | whole | −436.7160 | −421.2564 | −0.158 | O–H 0.96, O–H 0.96 | H–Br 2.84, O–Br 3.21 | 2.27 | 0.34 | yes |
| whole | whole | −436.6903 | −421.2564 | −0.132 | O–H 0.96, O–H 0.96 | H–Br 2.78, O–Br 3.48 | 2.60 | 0.39 | yes |
| whole | whole | −436.6864 | −421.2564 | −0.128 | O–H 0.96, O–H 0.96 | H–Br 3.06, O–Br 3.38 | 2.53 | 0.39 | yes |
| whole | whole | −436.6737 | −421.2564 | −0.115 | O–H 0.96, O–H 0.96 | H–Br 2.89, O–Br 3.62 | 3.02 | 0.33 | yes |
| whole | whole | −436.6693 | −421.2564 | −0.111 | O–H 0.96, O–H 0.96 | H–Br 3.12, O–Br 3.32 | 2.64 | 0.34 | yes |
| whole | whole | −436.6683 | −421.2564 | −0.110 | O–H 0.96, O–H 0.96 | H–Br 2.70, O–Br 3.56 | 3.10 | 0.41 | yes |
| whole | whole | −436.6607 | −421.2564 | −0.102 | O–H 0.96, O–H 0.96 | H–Br 3.01, O–Br 3.73 | 3.23 | 0.36 | yes |
| whole | whole | −436.6601 | −421.2564 | −0.102 | O–H 0.96, O–H 0.96 | H–Br 3.17, O–Br 3.50 | 2.77 | 0.35 | yes |
| split | split | −433.8505 | −421.2564 | 2.708 | O–H 0.97 | H–B 1.23, O–Br 1.88 | 0.36 | 0.64 | yes |
| split | split | −432.8258 | −421.2564 | 3.732 | O–H 0.96 | H–Br 1.55, O–Br 2.14 | 0.75 | 0.31 | yes |
| split | split | −432.7811 | −421.2564 | 3.777 | O–H 0.96 | H–Br 1.44, O–Br 2.24 | 0.60 | 0.44 | yes |
| split | split | −432.6355 | −421.2564 | 3.923 | O–H 0.96 | H–Br 1.42, O–Br 2.20 | 1.27 | 0.39 | yes |
| split | split | −432.6334 | −421.2564 | 3.925 | O–H 0.96 | H–Br 1.42, O–Br 2.19 | 1.38 | 0.42 | yes |
| split | split | −432.6333 | −421.2564 | 3.925 | O–H 0.96 | H–Br 1.42, O–Br 2.21 | 1.35 | 0.37 | yes |
| split | split | −432.6273 | −421.2564 | 3.931 | O–H 0.98 | H–Br 1.43, O–B 2.42 | −1.00 | 1.51 | yes, though still falling |
| split | split | −432.4360 | −421.2564 | 4.122 | O–H 1.00 | H–Br 1.55, O–B 2.39 | −0.57 | 1.18 | yes, though still falling |
| split | split | −432.1917 | −421.2564 | 4.367 | O–H 0.97 | H–Br 1.57, O–Br 2.56 | −0.09 | 0.76 | yes |

### CO₂

| Started | Ended | Energy (eV) | E_slab (eV) | Adsorption energy (eV) | Its bonds (Å) | Closest contacts (Å) | Height (Å) | Face's largest move (Å) | Counts |
| --- | --- | --- | --- | --- | --- | --- | --- | --- | --- |
| whole | whole | −446.3429 | −421.2564 | −0.330 | C–O 1.16, C–O 1.16 | O–Br 3.28, C–Br 3.59 | 2.48 | 0.28 | yes |
| whole | whole | −446.3235 | −421.2564 | −0.310 | C–O 1.16, C–O 1.16 | C–Br 3.48, O–Br 3.61 | 2.60 | 0.36 | yes |
| whole | whole | −446.3234 | −421.2564 | −0.310 | C–O 1.16, C–O 1.16 | C–Br 3.66, O–Br 3.71 | 2.40 | 0.28 | yes |
| whole | whole | −446.3222 | −421.2564 | −0.309 | C–O 1.16, C–O 1.16 | O–Br 3.55, C–Br 3.59 | 2.82 | 0.47 | yes |
| whole | whole | −446.3186 | −421.2564 | −0.305 | C–O 1.16, C–O 1.16 | C–Br 3.67, O–Br 3.69 | 2.62 | 0.36 | yes |
| whole | whole | −446.3111 | −421.2564 | −0.298 | C–O 1.16, C–O 1.16 | O–Br 3.41, C–Br 3.72 | 2.39 | 0.25 | yes |
| whole | whole | −446.3096 | −421.2564 | −0.296 | C–O 1.16, C–O 1.16 | O–Br 3.65, C–Br 3.84 | 2.94 | 0.30 | yes |
| whole | whole | −446.3044 | −421.2564 | −0.291 | C–O 1.16, C–O 1.16 | C–Br 3.49, O–Br 3.59 | 2.99 | 0.44 | yes |
| whole | whole | −446.3026 | −421.2564 | −0.289 | C–O 1.16, C–O 1.16 | O–Br 3.54, C–Br 3.55 | 2.79 | 0.35 | yes |
| whole | whole | −446.2930 | −421.2564 | −0.280 | C–O 1.16, C–O 1.16 | O–Br 3.55, C–Br 3.69 | 3.36 | 0.43 | yes |
| whole | whole | −446.2867 | −421.2564 | −0.273 | C–O 1.16, C–O 1.16 | O–Br 3.68, C–Br 3.70 | 3.29 | 0.35 | yes |
| whole | whole | −446.2853 | −421.2564 | −0.272 | C–O 1.16, C–O 1.16 | C–Br 3.53, O–Br 3.65 | 3.17 | 0.45 | yes |
| whole | whole | −446.2825 | −421.2564 | −0.269 | C–O 1.16, C–O 1.16 | O–Br 3.48, C–Br 3.57 | 3.36 | 0.36 | yes |
| whole | whole | −446.2814 | −421.2564 | −0.268 | C–O 1.16, C–O 1.16 | C–Br 3.86, O–Br 3.94 | 3.49 | 0.40 | yes |

### CO

| Started | Ended | Energy (eV) | E_slab (eV) | Adsorption energy (eV) | Its bonds (Å) | Closest contacts (Å) | Height (Å) | Face's largest move (Å) | Counts |
| --- | --- | --- | --- | --- | --- | --- | --- | --- | --- |
| whole | whole | −437.4579 | −421.2564 | −0.162 | O–C 1.13 | O–Br 3.54, C–Br 3.68 | 2.42 | 0.27 | yes |
| whole | whole | −437.4531 | −421.2564 | −0.157 | O–C 1.13 | O–Br 3.42, C–Br 3.62 | 2.35 | 0.24 | yes |
| whole | whole | −437.4525 | −421.2564 | −0.157 | O–C 1.13 | O–Br 3.63, C–Br 3.68 | 2.52 | 0.35 | yes |
| whole | whole | −437.4506 | −421.2564 | −0.155 | O–C 1.13 | O–Br 3.53, C–Br 3.79 | 2.64 | 0.36 | yes |
| whole | whole | −437.4481 | −421.2564 | −0.152 | O–C 1.13 | O–Br 3.63, C–Br 3.70 | 2.40 | 0.23 | yes |
| whole | whole | −437.4465 | −421.2564 | −0.151 | O–C 1.13 | O–Br 3.67, C–Br 3.73 | 2.65 | 0.37 | yes |
| whole | whole | −437.4379 | −421.2564 | −0.142 | O–C 1.13 | O–Br 3.65, C–Br 3.69 | 2.23 | 0.24 | yes |
| whole | whole | −437.4285 | −421.2564 | −0.133 | O–C 1.13 | C–Br 3.61, O–Br 3.72 | 3.11 | 0.37 | yes |
| whole | whole | −437.4182 | −421.2564 | −0.122 | O–C 1.13 | O–Br 3.64, C–Br 3.76 | 2.83 | 0.38 | yes |
| whole | whole | −437.4158 | −421.2564 | −0.120 | O–C 1.13 | O–Br 3.64, C–Br 3.79 | 2.84 | 0.26 | yes |
| whole | whole | −437.4124 | −421.2564 | −0.117 | O–C 1.13 | O–Br 3.67, C–Br 3.81 | 3.14 | 0.31 | yes |
| whole | whole | −437.4053 | −421.2564 | −0.109 | O–C 1.13 | C–Br 3.68, O–Br 3.76 | 3.33 | 0.40 | yes |
| whole | whole | −437.4005 | −421.2564 | −0.105 | O–C 1.13 | O–Br 3.63, C–Br 3.72 | 3.07 | 0.36 | yes |
| whole | whole | −437.3959 | −421.2564 | −0.100 | O–C 1.13 | O–Br 3.59, C–Br 3.68 | 3.40 | 0.30 | yes |

### NH₃

| Started | Ended | Energy (eV) | E_slab (eV) | Adsorption energy (eV) | Its bonds (Å) | Closest contacts (Å) | Height (Å) | Face's largest move (Å) | Counts |
| --- | --- | --- | --- | --- | --- | --- | --- | --- | --- |
| whole | whole | −442.2776 | −421.2564 | −0.244 | N–H 1.01, N–H 1.01, N–H 1.01 | H–Br 3.06, N–Br 3.35 | 2.18 | 0.34 | yes |
| whole | whole | −442.2753 | −421.2564 | −0.242 | N–H 1.01, N–H 1.01, N–H 1.01 | H–Br 3.18, N–Br 3.29 | 2.17 | 0.27 | yes |
| whole | whole | −442.2626 | −421.2564 | −0.229 | N–H 1.01, N–H 1.01, N–H 1.01 | H–Br 3.06, N–Br 3.24 | 2.33 | 0.28 | yes |
| whole | whole | −442.2605 | −421.2564 | −0.227 | N–H 1.01, N–H 1.01, N–H 1.01 | H–Br 2.87, N–Br 3.28 | 2.40 | 0.37 | yes |
| whole | whole | −442.2263 | −421.2564 | −0.193 | N–H 1.01, N–H 1.01, N–H 1.01 | H–Br 3.24, N–Br 3.33 | 2.84 | 0.27 | yes |
| whole | whole | −442.1953 | −421.2564 | −0.162 | N–H 1.01, N–H 1.01, N–H 1.01 | H–Br 3.23, N–Br 3.29 | 2.83 | 0.42 | yes |
| whole | whole | −442.1852 | −421.2564 | −0.152 | N–H 1.01, N–H 1.01, N–H 1.01 | H–Br 3.22, N–Br 3.85 | 2.75 | 0.39 | yes |
| whole | whole | −442.1828 | −421.2564 | −0.150 | N–H 1.01, N–H 1.01, N–H 1.01 | H–Br 3.28, N–Br 3.75 | 3.03 | 0.43 | yes |
| whole | whole | −442.1808 | −421.2564 | −0.148 | N–H 1.01, N–H 1.01, N–H 1.01 | H–Br 3.52, N–Br 3.95 | 2.65 | 0.35 | yes |
| whole | whole | −442.1681 | −421.2564 | −0.135 | N–H 1.01, N–H 1.01, N–H 1.01 | H–Br 3.23, N–Br 3.31 | 3.24 | 0.34 | yes |
| whole | whole | −442.1610 | −421.2564 | −0.128 | N–H 1.01, N–H 1.01, N–H 1.01 | H–Br 3.14, N–Br 3.57 | 3.32 | 0.43 | yes |
| whole | whole | −442.1545 | −421.2564 | −0.121 | N–H 1.01, N–H 1.01, N–H 1.01 | H–Br 3.23, N–Br 3.85 | 3.37 | 0.40 | yes |
| whole | whole | −442.1524 | −421.2564 | −0.119 | N–H 1.01, N–H 1.01, N–H 1.01 | H–Br 3.38, N–Br 3.97 | 3.13 | 0.37 | yes |
| whole | whole | −442.1386 | −421.2564 | −0.105 | N–H 1.01, N–H 1.01, N–H 1.01 | H–Br 3.33, N–Br 4.03 | 3.09 | 0.44 | yes |

For the most strongly bound try, H₂O, split, E = −437.4806 − (−421.2564) − (−15.3019) = −0.922 eV. The whole search took 8 minutes on a machine with 60 CPU cores.

## Result

| Molecule | PET-MAD (eV) | Closest contacts (Å) |
| --- | --- | --- |
| H₂O, split | −0.92 | O–B 1.33, H–Br 1.43 |
| CO₂ | −0.33 | O–Br 3.28, C–Br 3.59 |
| NH₃ | −0.24 | H–Br 3.06, N–Br 3.35 |
| H₂O | −0.21 | H–Br 3.06, O–Br 3.19 |
| CO | −0.16 | O–Br 3.54, C–Br 3.68 |

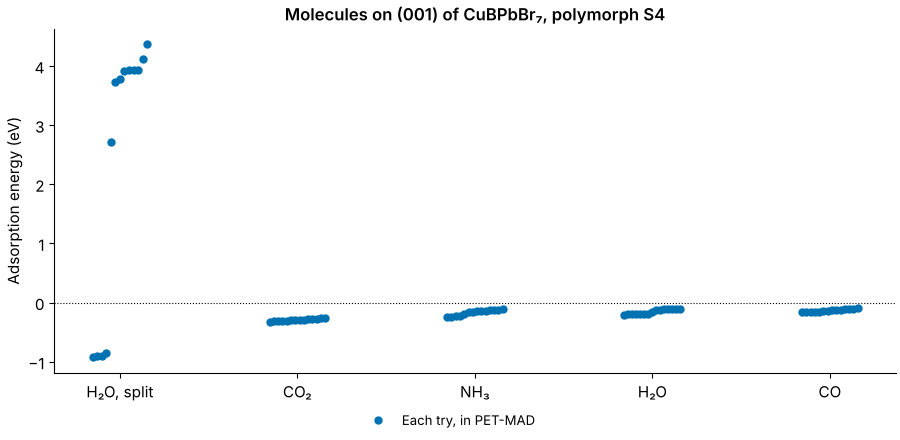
The adsorption energy at the end of each try that counts. Below zero the molecule is bound.

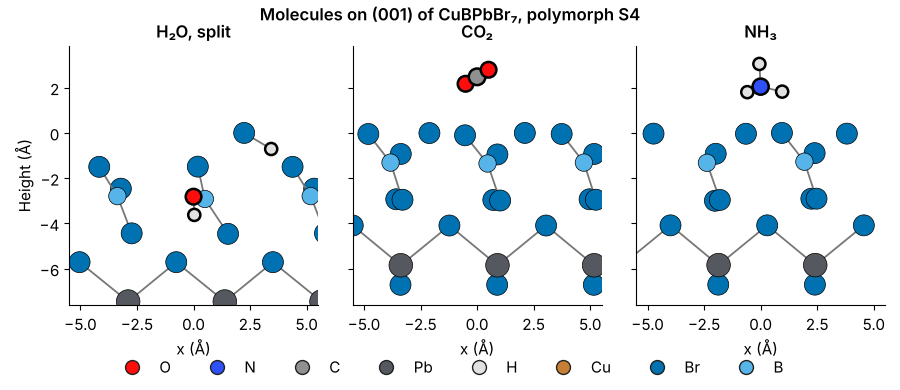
The geometries of the most strongly bound molecules in PET-MAD, seen along y, with a slice of the slab 7.2 Å deep. The molecule's atoms have heavy outlines and are drawn in front, and heights are from the face's outermost atom, which can lie outside the slice.

## Limits

These are static energies at 0 K for one molecule in each cell, with no zero-point energy or entropy. No barrier to splitting was calculated, and a search from random starts can miss the lowest site. Molecules with a spin, such as O₂, were left out, as PET-MAD has none. CO₂ was only started straight, and its lowest try stayed nearly so. Bent and bonded to the face, it might bind far more strongly. Under H₂O, split, an atom of the face moves 2.6 Å. Spin–orbit coupling is left out, though it is strong in Pb. No try has a value in DFT, so these have no error bar.

## Warnings and later runs

These are from the report's output for this calculation, and apply here too.

PET-MAD usually overbinds CO₂. On other faces, DFT bound it more weakly in 95% of 257 checks, by a median of 0.15 eV, or 28%.
